# The orderings of Li20Zr2Ti on framework F1

Li20Zr2Ti is treated as an alloy, with no charges. This lists ways in which its elements can be arranged on one framework, each relaxed, atoms and cell together. These energies come from a learned interatomic potential, not from DFT, and are for static structures at zero pressure.

Framework F1 was taken from state S1. In its cell of 46 atoms, Ti and Zr share sites, which gives 15 arrangements. With the shared sites taken as alike it has space group I4/mmm, and 16 symmetry operations map the cell on itself. Symmetry leaves 6 distinct ones, and all were relaxed.

The mean cell, in Å and degrees: a 4.316, b 4.317, c 50.240, α 90.0, β 92.5, γ 90.0
Its other atoms, in fractional coordinates:
Li 0.675 0.700 0.960
Li 0.482 0.196 0.571
Li 0.525 0.197 0.658
Li 0.420 0.696 0.441
Li 0.655 0.200 0.918
Li 0.266 0.201 0.140
Li 0.504 0.696 0.614
Li 0.398 0.197 0.398
Li 0.589 0.699 0.788
Li 0.332 0.700 0.269
Li 0.441 0.195 0.485
Li 0.461 0.695 0.528
Li 0.546 0.698 0.701
Li 0.568 0.198 0.744
Li 0.376 0.698 0.355
Li 0.354 0.200 0.312
Li 0.612 0.200 0.831
Li 0.633 0.700 0.875
Li 0.787 0.201 0.182
Li 0.309 0.201 0.225
Li 0.175 0.200 0.960
Li 0.982 0.696 0.571
Li 0.025 0.697 0.658
Li 0.920 0.196 0.441
Li 0.155 0.700 0.918
Li 0.765 0.701 0.140
Li 0.004 0.196 0.614
Li 0.898 0.697 0.398
Li 0.089 0.199 0.788
Li 0.831 0.200 0.269
Li 0.941 0.695 0.485
Li 0.961 0.195 0.528
Li 0.046 0.197 0.701
Li 0.068 0.699 0.744
Li 0.876 0.198 0.355
Li 0.854 0.700 0.312
Li 0.111 0.700 0.831
Li 0.133 0.200 0.875
Li 0.287 0.701 0.182
Li 0.809 0.701 0.225
The shared sites:
1 0.699 0.200 0.007
2 0.220 0.201 0.049
3 0.742 0.201 0.093
4 0.199 0.701 0.007
5 0.720 0.701 0.049
6 0.242 0.701 0.093

Each line gives the elements on the shared sites in that order, the space group before relaxing if it isn't P1, the number of arrangements that symmetry makes the same as this one, the relaxed volume in Å³/atom, and the energy in meV per atom above the lowest state of Li20Zr2Ti that the search found. 

Zr Ti Zr Zr Ti Zr, I4/mmm, ×1, 20.29, 0.0
Zr Zr Zr Ti Zr Ti, Cmmm, ×2, 20.33, +12.4
Zr Zr Zr Zr Ti Ti, Amm2, ×4, 20.30, +6.5
Ti Zr Zr Zr Zr Ti, Cmcm, ×2, 20.34, +12.4
Ti Zr Zr Zr Ti Zr, Amm2, ×4, 20.30, +6.4
Zr Zr Ti Zr Zr Ti, I4mm, ×2, 20.32, +12.9

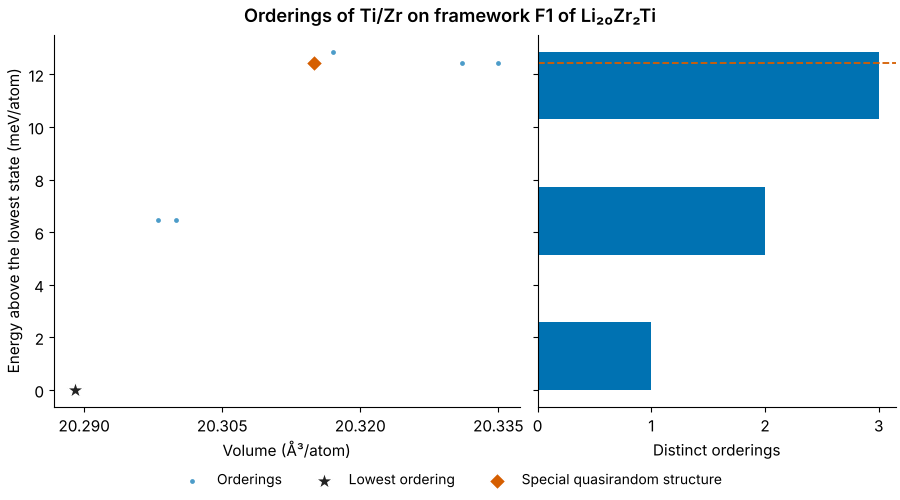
The 6 distinct orderings of Ti/Zr in the 46-atom cell of framework F1 lie from 0.0 to +12.9 meV/atom once relaxed. The special quasirandom structure lies at +12.4. The mean over all arrangements is +8.5.
